# Inelastic neutron scattering: Na5Zn3CuSi3Se3Cl18, polymorph F3

The nominal charges in Na5Zn3CuSi3Se3Cl18 are Na +1, Zn +2, Cu +1, Si +4, Se -2 and Cl -1.

The phonons here are calculated in the learned interatomic potential that was used for the structure search.

A neutron that creates a phonon loses that phonon's energy, so the scattering at each momentum transfer Q maps the spectrum. For one mode of angular frequency ω and eigenvector e, the strength is |Σ b·exp(−Q·U·Q/2)·(Q·e)/√m|²·(n + 1)·ħ/(2ω). Σ runs over the primitive cell's N atoms, b is the natural element's coherent scattering length in pymatgen's table, U the atom's mean square displacement, m its mass and n the mode's occupation. The dynamical matrix is taken at Q with the atoms' positions in its phases, so e already holds the phase factor through which the atoms interfere. S(Q, E) is the sum of the strengths in an energy bin, averaged over the directions of Q, and divided by N and by the bin's width. Modes under 0.1 THz are left out.

Polymorph F3's values are those of ordering F3-1 (P1, 33 atoms) alone. It stands for 100% of the weight at 300 K, which is its own and that of any other orderings that weren't calculated and are assigned to it. It is periodic, so disorder among the sites isn't included.

## Polymorph F3

The phonons are the learned potential's, from a supercell of 1419 atoms. In each of 40 shells of Q, 0.25 1/Å thick, 100 vectors were drawn at random. The table gives S(Q, E) in thousandths of fm² per meV and atom, averaged over ranges of Q in 1/Å. Empty rows are skipped. Below the optical modes the scattering comes from few of the vectors, and is the least sure. Warming fills the low modes, but its thermal factor also weakens every one-phonon line, so the warm spectrum can lie under the cold one at high energies.

| Energy (meV) | 20 K, Q 0 to 2 | 20 K, Q 2 to 4 | 20 K, Q 4 to 6 | 20 K, Q 6 to 8 | 20 K, Q 8 to 10 | 300 K, Q 2 to 10 |
| --- | --- | --- | --- | --- | --- | --- |
| 0.0 to 2.0 | 4.5 | 104.3 | 197.9 | 362.3 | 571.0 | 712.9 |
| 2.0 to 3.9 | 26.3 | 308.9 | 677.5 | 1191.0 | 1585.3 | 1266.4 |
| 3.9 to 5.9 | 35.0 | 323.5 | 711.4 | 1201.8 | 1610.4 | 921.9 |
| 5.9 to 7.9 | 19.9 | 179.0 | 424.4 | 714.7 | 982.1 | 466.8 |
| 7.9 to 9.8 | 15.7 | 131.7 | 314.3 | 517.6 | 745.0 | 304.7 |
| 9.8 to 11.8 | 9.0 | 80.4 | 191.2 | 330.0 | 453.7 | 173.1 |
| 11.8 to 13.8 | 8.9 | 74.4 | 179.5 | 296.6 | 419.5 | 142.0 |
| 13.8 to 15.7 | 9.9 | 71.0 | 174.4 | 288.9 | 414.5 | 117.3 |
| 15.7 to 17.7 | 11.9 | 73.4 | 179.4 | 308.6 | 420.0 | 104.6 |
| 17.7 to 19.7 | 5.5 | 31.8 | 81.6 | 138.8 | 189.3 | 50.1 |
| 19.7 to 21.6 | 2.7 | 14.9 | 38.2 | 61.8 | 85.8 | 22.5 |
| 21.6 to 23.6 | 6.8 | 40.9 | 101.2 | 176.0 | 231.6 | 48.7 |
| 23.6 to 25.6 | 5.2 | 32.7 | 75.5 | 139.6 | 182.0 | 35.7 |
| 25.6 to 27.5 | 4.8 | 31.0 | 72.4 | 126.1 | 167.4 | 31.7 |
| 27.5 to 29.5 | 2.0 | 14.7 | 33.6 | 64.0 | 84.8 | 17.2 |
| 29.5 to 31.5 | 0.5 | 2.2 | 5.9 | 10.6 | 13.2 | 3.1 |
| 31.5 to 33.4 | 1.5 | 7.9 | 23.1 | 38.3 | 54.9 | 12.7 |
| 33.4 to 35.4 | 3.1 | 14.4 | 41.1 | 74.5 | 96.2 | 23.3 |
| 35.4 to 37.4 | 2.0 | 9.4 | 27.2 | 46.5 | 61.2 | 12.8 |
| 37.4 to 39.4 | 2.2 | 9.9 | 27.3 | 46.2 | 64.2 | 13.7 |
| 39.4 to 41.3 | 0.4 | 1.9 | 4.9 | 8.3 | 10.9 | 2.1 |
| 41.3 to 43.3 | 0.5 | 1.8 | 5.9 | 10.5 | 13.4 | 2.4 |
| 43.3 to 45.3 | 2.7 | 13.2 | 32.7 | 58.8 | 76.3 | 10.9 |
| 63.0 to 64.9 | 0.2 | 0.8 | 2.9 | 4.7 | 7.5 | 1.2 |
| 64.9 to 66.9 | 0.3 | 1.1 | 3.6 | 4.8 | 7.8 | 1.3 |
| 66.9 to 68.9 | 0.6 | 2.5 | 7.8 | 10.4 | 16.9 | 2.0 |
| 68.9 to 70.8 | 0.6 | 2.8 | 9.3 | 13.4 | 19.7 | 2.5 |
| 70.8 to 72.8 | 0.3 | 1.5 | 4.6 | 6.9 | 10.5 | 1.5 |
| 72.8 to 74.8 | 0.7 | 3.0 | 9.3 | 12.9 | 19.9 | 2.6 |
| 74.8 to 76.7 | 0.3 | 1.4 | 4.6 | 6.1 | 10.4 | 1.3 |

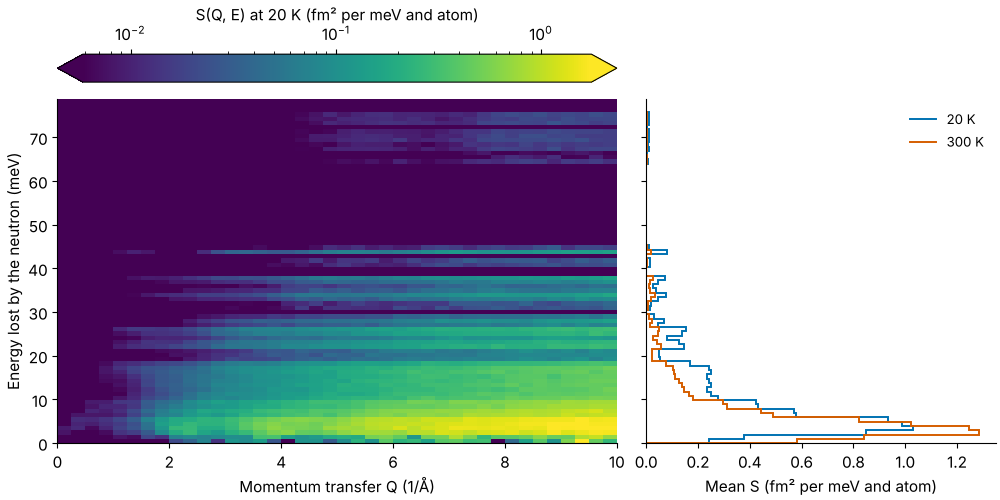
The coherent one-phonon scattering by a powder of F3 at 20 K (left, on a logarithmic scale), and its mean over Q from 2 to 10 1/Å at two temperatures (right). The speckle comes from sampling 100 vectors in each shell of Q.

These are the peaks of the mean spectrum at 20 K. A peak is a bin, 0.98 meV wide, that stands over three combined standard errors above the dip between it and any higher one. The search starts after the first bin that lies wholly above 0.1 THz, and at most the ten highest are listed.

| Energy (meV) | THz | S (fm² per meV and atom) | Standard error of S over ten batches of directions |
| --- | --- | --- | --- |
| 3.4 | 0.83 | 1.0312 | ±0.0152 |
| 16.2 | 3.93 | 0.2483 | ±0.0028 |
| 22.1 | 5.35 | 0.1465 | ±0.0011 |
| 26.1 | 6.30 | 0.1528 | ±0.0016 |
| 28.0 | 6.78 | 0.0679 | ±0.0009 |
| 33.9 | 8.21 | 0.0768 | ±0.0009 |
| 37.9 | 9.16 | 0.0735 | ±0.0008 |
| 41.8 | 10.11 | 0.0158 | ±0.0007 |
| 43.8 | 10.59 | 0.0788 | ±0.0006 |
| 69.4 | 16.77 | 0.0118 | ±0.0003 |

## Limits

As a test, six supercells were drawn from the harmonic phonons' own distribution of displacements, with zero-point motion. This is the rms force that the harmonic constants miss in them, as a share of the whole, at the first of 100, 300 and 600 K where it passes 40%. The test's supercell is smaller than the phonons', and has harmonic constants of its own. A large share need not shift an element's mean frequency much.

| T (K) | All atoms of F3 | Na | Si | Cl | Cu | Zn | Se |
| --- | --- | --- | --- | --- | --- | --- | --- |
| 300 | 43% | 62% | 30% | 49% | 57% | 27% | 30% |

The bars cover the sampling alone. Incoherent scattering, absorption, scattering by several phonons and the modes' widths are left out, as is which Q and E an instrument can reach. In F3 43% of the rms force at 300 K isn't harmonic, so its values at that temperature and above are rough. No separate long-range electric term is added to the phonons, so the splitting of longitudinal from transverse optical modes is missing at Γ and rough near it.
